# Bound pairs of defects: SmMgScInF11, polymorph F1

The nominal charges in SmMgScInF11 are Sm +3, Mg +2, Sc +3, In +3 and F -1.

Defects of opposite charge attract, and two antisites that undo each other can sit side by side. So the cheapest neutral exchanges or pairs of vacancies were put in one cell and relaxed, the first on its chosen site and the second on the nearest site of its kind. A vacancy near its own interstitial wasn't tried. Such a pair may heal, but where it doesn't it can be much cheaper than the two apart. Such a cell is neutral, but its dipole still meets its images. That is taken away as for two point charges, of the size that the two have when apart, in the static permittivity, and half of it joins the error bar, taken at their nominal charges if those are larger.

The supercell of 120 atoms, the settings of VASP's r²SCAN+rVV10, the formation energy and the crystal's chemical potentials are those of the native point defects. There the perfect cell's energy was −1243.2209 eV, and HSE06's band edges gave E_v = −2.667 eV and a gap of 7.82 eV.

## The In-on-Sc antisite with the Sc-on-In antisite

The two sites are 3.96 Å apart in the perfect crystal. VASP printed this energy after each step of the relaxation, in eV, and then these last iterations.

```
   1 F= -.12427883E+04 E0= -.12427883E+04  d E =-.435627E-53
   1 F= -.12430823E+04 E0= -.12430823E+04  d E =-.124308E+04
   2 F= -.12431255E+04 E0= -.12431255E+04  d E =-.124313E+04
   3 F= -.12431462E+04 E0= -.12431462E+04  d E =-.124315E+04
   4 F= -.12431306E+04 E0= -.12431306E+04  d E =-.124313E+04
   5 F= -.12431399E+04 E0= -.12431399E+04  d E =-.124314E+04
   6 F= -.12425496E+04 E0= -.12425496E+04  d E =-.124255E+04
   7 F= -.12431322E+04 E0= -.12431322E+04  d E =-.124313E+04
   8 F= -.12431298E+04 E0= -.12431298E+04  d E =-.124313E+04
   9 F= -.12431331E+04 E0= -.12431331E+04  d E =-.124313E+04
  10 F= -.12431457E+04 E0= -.12431457E+04  d E =-.124315E+04
  11 F= -.12429768E+04 E0= -.12429768E+04  d E =-.124298E+04
  12 F= -.12431465E+04 E0= -.12431465E+04  d E =-.124315E+04
   1 F= -.12431474E+04 E0= -.12431474E+04  d E =-.153364E-11

       N       E                     dE             d eps       ncg     rms          rms(c)
DAV:   1    -0.124314741516E+04   -0.12431E+04   -0.15759E-04   504   0.565E-02    0.487E-02
DAV:   2    -0.124314741716E+04   -0.20051E-05   -0.35926E-05   504   0.172E-02    0.311E-02
DAV:   3    -0.124314741663E+04    0.53410E-06   -0.13490E-05   504   0.158E-02
   1 F= -.12431474E+04 E0= -.12431474E+04  d E =-.153364E-11

  free  energy   TOTEN  =     -1243.14741663 eV
  energy  without entropy=    -1243.14741663  energy(sigma->0) =    -1243.14741663
```

With the other k-point the same atoms gave this.

```
   1 F= -.12431698E+04 E0= -.12431698E+04  d E =-.159990E-22
```

Among the native defects, the two relaxed states gave these values.

| State | E_defect − E_perfect (eV) | Far atoms' constant (V) | E_corr (eV) | E_f against the pure elements, at E_F = 0 (eV) |
|---|---|---|---|---|
| In-on-Sc antisite at 0 | −5.262 | 0.000 | 0.000 | 5.87 |
| Sc-on-In antisite at 0 | 5.326 | 0.000 | 0.000 | −5.81 |

The pair's cell lies −1243.1474 − (−1243.2209) = 0.073 eV from the perfect one, and its largest force ended at 0.198 eV/Å. The relaxation and the second sampling of k took 38 min of wall time on 16 CPU cores. Far apart the two are cheapest at charges 0 and 0, where they cost (−5.262) + (0.000) + (5.326) + (0.000) = 0.064 eV, counting each one's difference and its correction. Their binding energy is 0.064 − (0.073) = −0.01 ± 0.01 eV, where a positive value means that they attract. The error bar covers the k-points, the corrections and the three relaxations, and leaves out strain between images and the functional. An exchange adds and removes nothing, so the pair costs 0.07 eV under any conditions.

## The In-on-Sm antisite with the Sm-on-In antisite

The two sites are 3.79 Å apart in the perfect crystal. VASP printed this energy after each step of the relaxation, in eV, and then these last iterations.

```
   1 F= -.12410631E+04 E0= -.12410631E+04  d E =-.222743E-50
   1 F= -.12423403E+04 E0= -.12423403E+04  d E =-.124234E+04
   2 F= -.12425666E+04 E0= -.12425666E+04  d E =-.124257E+04
   3 F= -.12426025E+04 E0= -.12426025E+04  d E =-.124260E+04
   4 F= -.12426217E+04 E0= -.12426217E+04  d E =-.124262E+04
   5 F= -.12422079E+04 E0= -.12422079E+04  d E =-.124221E+04
   6 F= -.12426279E+04 E0= -.12426279E+04  d E =-.124263E+04
   7 F= -.12426191E+04 E0= -.12426191E+04  d E =-.124262E+04
   8 F= -.12426329E+04 E0= -.12426329E+04  d E =-.124263E+04
   9 F= -.12424773E+04 E0= -.12424773E+04  d E =-.124248E+04
  10 F= -.12426376E+04 E0= -.12426376E+04  d E =-.124264E+04
  11 F= -.12426290E+04 E0= -.12426290E+04  d E =-.124263E+04
  12 F= -.12426290E+04 E0= -.12426290E+04  d E =-.124263E+04
  13 F= -.12419483E+04 E0= -.12419483E+04  d E =-.124195E+04
  14 F= -.12426261E+04 E0= -.12426261E+04  d E =-.124263E+04
  15 F= -.12426164E+04 E0= -.12426164E+04  d E =-.124262E+04
   1 F= -.12426169E+04 E0= -.12426169E+04  d E =-.165232E-43
   1 F= -.12426385E+04 E0= -.12426385E+04  d E =-.131423E-47

       N       E                     dE             d eps       ncg     rms          rms(c)
DAV:   1    -0.124263844488E+04   -0.12426E+04   -0.30764E-04   504   0.765E-02    0.206E-02
DAV:   2    -0.124263845121E+04   -0.63359E-05   -0.11498E-04   504   0.436E-02    0.153E-02
DAV:   3    -0.124263845426E+04   -0.30498E-05   -0.55670E-05   504   0.290E-02
   1 F= -.12426385E+04 E0= -.12426385E+04  d E =-.131423E-47

  free  energy   TOTEN  =     -1242.63845426 eV
  energy  without entropy=    -1242.63845426  energy(sigma->0) =    -1242.63845426
```

With the other k-point the same atoms gave this.

```
   1 F= -.12426638E+04 E0= -.12426638E+04  d E =-.121137E-55
```

Among the native defects, the two relaxed states gave these values.

| State | E_defect − E_perfect (eV) | Far atoms' constant (V) | E_corr (eV) | E_f against the pure elements, at E_F = 0 (eV) |
|---|---|---|---|---|
| In-on-Sm antisite at 0 | 14.098 | 0.000 | 0.000 | 6.82 |
| Sm-on-In antisite at 0 | −13.484 | 0.000 | 0.000 | −6.20 |

The pair's cell lies −1242.6384 − (−1243.2209) = 0.582 eV from the perfect one, and its largest force ended at 0.128 eV/Å. The relaxation and the second sampling of k took 43 min of wall time on 16 CPU cores. Far apart the two are cheapest at charges 0 and 0, where they cost (14.098) + (0.000) + (−13.484) + (0.000) = 0.614 eV, counting each one's difference and its correction. Their binding energy is 0.614 − (0.582) = 0.03 ± 0.02 eV, where a positive value means that they attract. The error bar covers the k-points, the corrections and the three relaxations, and leaves out strain between images and the functional. An exchange adds and removes nothing, so the pair costs 0.58 eV under any conditions.

## The Sc-on-Sm antisite with the Sm-on-Sc antisite

The two sites are 3.68 Å apart in the perfect crystal. VASP printed this energy after each step of the relaxation, in eV, and then these last iterations.

```
   1 F= -.12394622E+04 E0= -.12394622E+04  d E =-.205559E-21
   1 F= -.12419684E+04 E0= -.12419684E+04  d E =-.124197E+04
   2 F= -.12422263E+04 E0= -.12422263E+04  d E =-.124223E+04
   3 F= -.12423126E+04 E0= -.12423126E+04  d E =-.124231E+04
   4 F= -.12423509E+04 E0= -.12423509E+04  d E =-.124235E+04
   5 F= -.12423814E+04 E0= -.12423814E+04  d E =-.124238E+04
   6 F= -.12424027E+04 E0= -.12424027E+04  d E =-.124240E+04
   7 F= -.12424182E+04 E0= -.12424182E+04  d E =-.124242E+04
   8 F= -.12424340E+04 E0= -.12424340E+04  d E =-.124243E+04
   9 F= -.12424415E+04 E0= -.12424415E+04  d E =-.124244E+04
  10 F= -.12424468E+04 E0= -.12424468E+04  d E =-.124245E+04
  11 F= -.12424558E+04 E0= -.12424558E+04  d E =-.124246E+04
  12 F= -.12424584E+04 E0= -.12424584E+04  d E =-.124246E+04
  13 F= -.12424642E+04 E0= -.12424642E+04  d E =-.124246E+04
  14 F= -.12424575E+04 E0= -.12424575E+04  d E =-.124246E+04
  15 F= -.12424714E+04 E0= -.12424714E+04  d E =-.124247E+04
  16 F= -.12424710E+04 E0= -.12424710E+04  d E =-.124247E+04
   1 F= -.12424728E+04 E0= -.12424728E+04  d E =-.145858E-12

       N       E                     dE             d eps       ncg     rms          rms(c)
...
DAV:   5    -0.124247439001E+04   -0.11250E-02   -0.26026E-02  1352   0.349E-01    0.363E-01
DAV:   6    -0.124247352344E+04    0.86657E-03   -0.69581E-03   944   0.207E-01    0.226E-01
DAV:   7    -0.124247321842E+04    0.30502E-03   -0.81254E-03  1192   0.266E-01    0.137E-01
DAV:   8    -0.124247265409E+04    0.56433E-03   -0.19388E-03   864   0.200E-01    0.922E-02
DAV:   9    -0.124247299615E+04   -0.34206E-03   -0.66620E-03  1032   0.197E-01    0.132E-01
DAV:  10    -0.124247278645E+04    0.20970E-03   -0.10201E-03   728   0.112E-01
   1 F= -.12424728E+04 E0= -.12424728E+04  d E =-.145858E-12

  free  energy   TOTEN  =     -1242.47278645 eV
  energy  without entropy=    -1242.47278645  energy(sigma->0) =    -1242.47278645
```

With the other k-point the same atoms gave this.

```
   1 F= -.12424975E+04 E0= -.12424975E+04  d E =-.438972E-21
```

Among the native defects, the two relaxed states gave these values.

| State | E_defect − E_perfect (eV) | Far atoms' constant (V) | E_corr (eV) | E_f against the pure elements, at E_F = 0 (eV) |
|---|---|---|---|---|
| Sc-on-Sm antisite at 0 | 19.454 | 0.000 | 0.000 | 1.04 |
| Sm-on-Sc antisite at 0 | −18.548 | 0.000 | 0.000 | −0.14 |

The pair's cell lies −1242.4728 − (−1243.2209) = 0.748 eV from the perfect one, and its largest force ended at 0.031 eV/Å. The relaxation and the second sampling of k took 53 min of wall time on 16 CPU cores. Far apart the two are cheapest at charges 0 and 0, where they cost (19.454) + (0.000) + (−18.548) + (0.000) = 0.906 eV, counting each one's difference and its correction. Their binding energy is 0.906 − (0.748) = 0.16 ± 0.02 eV, where a positive value means that they attract. The error bar covers the k-points, the corrections and the three relaxations, and leaves out strain between images and the functional. An exchange adds and removes nothing, so the pair costs 0.75 eV under any conditions.

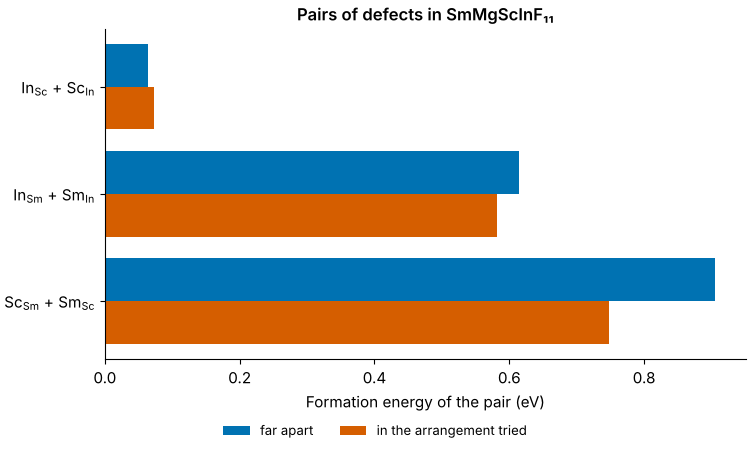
Each neutral pair's formation energy with its two defects far apart, and with the second on the nearest site of its kind to the first one's chosen site, which needn't be the closest pair in the crystal. The difference is their binding energy. A subscript is the site.

One arrangement of each pair was tried: the first defect on its chosen site, and the second on the nearest to that, which needn't be its own best. Another may bind more strongly.
